# Valence photoemission: Nb5Ag3Cl28, polymorph S2

The nominal charges in Nb5Ag3Cl28 are Nb +5, Ag +1 and Cl -1.

An X-ray ejects a valence electron from close to a nucleus, where its orbital is much as in the free atom. So the spectrum is the density of filled states, with each element's s, p, d and f parts weighted by that atomic shell's cross-section: I(E) = Σ (σ/s) × D(E), with s the share that is explained below. The weights fall at different rates as the photons harden, so two photon energies tell the orbitals apart.

The states are from r²SCAN, at a cutoff of 500 eV, on the structure that r²SCAN+rVV10 relaxed, and are repeated in LAK, a meta-GGA of another design, for an error bar. Their energies are Kohn–Sham levels, which put localised bands at too small a binding energy. Spin–orbit splitting, satellites, lifetimes and the angle of emission are left out. Spectra are broadened to 0.6 eV at half height.

A cross-section is for a whole electron, while D(E) counts only the part of each state that lies inside the atoms' spheres. So each cross-section is divided by the share of the free atom's orbital that lies inside the same sphere. That is rough where the share is small, as for a cation's empty outer shells.

Nothing bound by more than 34 eV is shown.

Polymorph S2 has the space group P1 and 36 atoms in its cell.

For reference, NbCl5 and AgCl are relaxed in the same way and put through the same calculation. They made up the lowest mixture of competing phases at 0 K in the learned potential of the structure search. DFT may favour another mixture, so a sample that split could hold other phases, with other spectra.

The cross-sections are calculated for free atoms in their ground configurations, in the Hartree–Fock–Slater model, without relativity. For each electron of a shell l they are σ = (4π²αω/3)[l R(l − 1)² + (l + 1) R(l + 1)²]/(2l + 1), with R the radial dipole integral to the continuum. Each orbital is given the cross-section of the element's outermost shell of that kind. Where the filled s or p shell beneath is in the valence too, states within 6 eV of that deep band's peak are given the deep shell's cross-section instead. A d or f part with no such shell in the valence is mostly the neighbours' tails, and gets no weight.

| Shell | Level in the free atom (eV) | Barns per electron at 1.5 keV | Barns per electron at 6 keV | Radius set for the sphere (Å) | Share inside it |
| --- | --- | --- | --- | --- | --- |
| Cl 3s | -24.7 | 1230 | 44.4 | 1.1 | 0.851 |
| Cl 3p | -12.3 | 378 | 3.89 | 1.1 | 0.719 |
| Nb 5s | -5.5 | 205 | 13.2 | 1.45 | 0.221 |
| Nb 5p | -3.0 | 75.9 | 2.58 | 1.45 | 0.0541 |
| Nb 4p | -38.5 | 2550 | 87.4 | 1.45 | 0.991 |
| Nb 4d | -6.1 | 677 | 5.91 | 1.45 | 0.828 |
| Ag 5s | -6.4 | 271 | 18.3 | 1.45 | 0.375 |
| Ag 4d | -12.7 | 2100 | 24.3 | 1.45 | 0.969 |
| Ag 5p | -3.3 | 85 | 3.48 | 1.45 | 0.101 |

## Nb5Ag3Cl28, polymorph S2

In r²SCAN, on a 5×3×2 mesh, the highest filled level is at 1.4299 eV. The settings and the last cycles are below, and then, as a sample of VASP's projections, those of the highest filled band at the first k-point. The atoms are 28 Cl, 5 Nb, 3 Ag, in that order.

```
ENCUT = 500
ISMEAR = 0
SIGMA = 0.03
METAGGA = R2SCAN
LORBIT = 1
RWIGS = 1.1 1.45 1.45

       N       E                     dE             d eps       ncg     rms          rms(c)
DAV:   9    -0.406295115969E+03    0.71437E-04   -0.17028E-04  5984   0.369E-02    0.228E-01
DAV:  10    -0.406295082820E+03    0.33148E-04   -0.10431E-04  5320   0.422E-02
   1 F= -.40629508E+03 E0= -.40629508E+03  d E =-.854776E-16

band   159 # energy    1.41547107 # occ.  2.00000000
ion      s     py     pz     px    dxy    dyz    dz2    dxz  x2-y2  fy3x2   fxyz   fyz2    fz3   fxz2   fzx2    fx3    tot
    1  0.000  0.006  0.000  0.046  0.000  0.000  0.000  0.000  0.000  0.000  0.000  0.000  0.000  0.000  0.000  0.000  0.053
    2  0.000  0.000  0.000  0.000  0.000  0.000  0.000  0.000  0.000  0.000  0.000  0.000  0.000  0.000  0.000  0.000  0.000
    3  0.000  0.002  0.000  0.000  0.000  0.000  0.000  0.000  0.000  0.000  0.000  0.000  0.000  0.000  0.000  0.000  0.002
    4  0.000  0.000  0.037  0.036  0.000  0.000  0.000  0.000  0.000  0.000  0.000  0.000  0.000  0.000  0.000  0.000  0.073
    5  0.000  0.000  0.001  0.000  0.000  0.000  0.000  0.000  0.000  0.000  0.000  0.000  0.000  0.000  0.000  0.000  0.002
    6  0.000  0.029  0.006  0.040  0.000  0.000  0.000  0.000  0.000  0.000  0.000  0.000  0.000  0.000  0.000  0.000  0.076
    7  0.000  0.000  0.000  0.000  0.000  0.000  0.000  0.000  0.000  0.000  0.000  0.000  0.000  0.000  0.000  0.000  0.001
    8  0.000  0.000  0.000  0.000  0.000  0.000  0.000  0.000  0.000  0.000  0.000  0.000  0.000  0.000  0.000  0.000  0.000
    9  0.000  0.001  0.000  0.002  0.000  0.000  0.000  0.000  0.000  0.000  0.000  0.000  0.000  0.000  0.000  0.000  0.002
   10  0.000  0.000  0.001  0.000  0.000  0.000  0.000  0.000  0.000  0.000  0.000  0.000  0.000  0.000  0.000  0.000  0.002
   11  0.000  0.026  0.004  0.072  0.000  0.000  0.000  0.000  0.000  0.000  0.000  0.000  0.000  0.000  0.000  0.000  0.103
   12  0.000  0.001  0.005  0.000  0.000  0.000  0.000  0.000  0.000  0.000  0.000  0.000  0.000  0.000  0.000  0.000  0.006
   13  0.000  0.000  0.000  0.000  0.000  0.000  0.000  0.000  0.000  0.000  0.000  0.000  0.000  0.000  0.000  0.000  0.000
   14  0.000  0.000  0.000  0.000  0.000  0.000  0.000  0.000  0.000  0.000  0.000  0.000  0.000  0.000  0.000  0.000  0.000
   15  0.000  0.002  0.004  0.001  0.000  0.000  0.000  0.000  0.000  0.000  0.000  0.000  0.000  0.000  0.000  0.000  0.008
   16  0.000  0.000  0.000  0.024  0.000  0.000  0.000  0.000  0.000  0.000  0.000  0.000  0.000  0.000  0.000  0.000  0.024
   17  0.000  0.000  0.017  0.015  0.000  0.000  0.000  0.000  0.000  0.000  0.000  0.000  0.000  0.000  0.000  0.000  0.032
   18  0.000  0.001  0.000  0.000  0.000  0.000  0.000  0.000  0.000  0.000  0.000  0.000  0.000  0.000  0.000  0.000  0.001
   19  0.000  0.001  0.001  0.002  0.000  0.000  0.000  0.000  0.000  0.000  0.000  0.000  0.000  0.000  0.000  0.000  0.004
   20  0.000  0.000  0.002  0.006  0.000  0.000  0.000  0.000  0.000  0.000  0.000  0.000  0.000  0.000  0.000  0.000  0.009
   21  0.000  0.000  0.000  0.000  0.000  0.000  0.000  0.000  0.000  0.000  0.000  0.000  0.000  0.000  0.000  0.000  0.000
   22  0.000  0.000  0.000  0.000  0.000  0.000  0.000  0.000  0.000  0.000  0.000  0.000  0.000  0.000  0.000  0.000  0.000
   23  0.000  0.000  0.000  0.000  0.000  0.000  0.000  0.000  0.000  0.000  0.000  0.000  0.000  0.000  0.000  0.000  0.000
   24  0.000  0.000  0.000  0.000  0.000  0.000  0.000  0.000  0.000  0.000  0.000  0.000  0.000  0.000  0.000  0.000  0.000
   25  0.000  0.001  0.000  0.003  0.000  0.000  0.000  0.000  0.000  0.000  0.000  0.000  0.000  0.000  0.000  0.000  0.004
   26  0.000  0.001  0.000  0.000  0.000  0.000  0.000  0.000  0.000  0.000  0.000  0.000  0.000  0.000  0.000  0.000  0.001
   27  0.000  0.000  0.000  0.000  0.000  0.000  0.000  0.000  0.000  0.000  0.000  0.000  0.000  0.000  0.000  0.000  0.000
   28  0.000  0.000  0.000  0.000  0.000  0.000  0.000  0.000  0.000  0.000  0.000  0.000  0.000  0.000  0.000  0.000  0.000
   29  0.000  0.000  0.000  0.000  0.000  0.000  0.000  0.000  0.001  0.000  0.000  0.000  0.000  0.000  0.000  0.000  0.002
   30  0.000  0.000  0.000  0.000  0.000  0.000  0.000  0.000  0.000  0.000  0.000  0.000  0.000  0.000  0.000  0.000  0.001
   31  0.000  0.000  0.000  0.000  0.000  0.000  0.000  0.000  0.000  0.000  0.000  0.000  0.000  0.000  0.000  0.000  0.000
   32  0.000  0.000  0.000  0.000  0.000  0.000  0.001  0.000  0.000  0.000  0.000  0.000  0.000  0.000  0.000  0.000  0.002
   33  0.000  0.000  0.000  0.000  0.000  0.000  0.002  0.000  0.000  0.000  0.001  0.000  0.000  0.000  0.000  0.000  0.004
   34  0.000  0.000  0.000  0.000  0.000  0.004  0.001  0.000  0.003  0.000  0.000  0.000  0.000  0.000  0.000  0.000  0.008
   35  0.000  0.000  0.000  0.002  0.000  0.031  0.029  0.095  0.054  0.000  0.000  0.000  0.000  0.000  0.000  0.000  0.213
   36  0.000  0.000  0.000  0.000  0.000  0.027  0.041  0.095  0.013  0.000  0.000  0.000  0.000  0.000  0.000  0.000  0.176
tot    0.002  0.074  0.080  0.251  0.002  0.063  0.076  0.191  0.072  0.001  0.001  0.000  0.000  0.000  0.000  0.000  0.813
```

In LAK, on a 5×3×2 mesh, the highest filled level is at 1.4284 eV. The settings and the last cycles are below, and then, as a sample of VASP's projections, those of the highest filled band at the first k-point. The atoms are 28 Cl, 5 Nb, 3 Ag, in that order.

```
ENCUT = 500
ISMEAR = 0
SIGMA = 0.03
METAGGA = LAK
LORBIT = 1
RWIGS = 1.1 1.45 1.45

       N       E                     dE             d eps       ncg     rms          rms(c)
DAV:   8     0.124572391574E+03    0.96812E-04   -0.60113E-04  7816   0.923E-02    0.118E-01
DAV:   9     0.124572410779E+03    0.19205E-04   -0.11952E-04  5336   0.470E-02
   1 F= 0.12457241E+03 E0= 0.12457241E+03  d E =-.111586E-11

band   159 # energy    1.41332399 # occ.  2.00000000
ion      s     py     pz     px    dxy    dyz    dz2    dxz  x2-y2  fy3x2   fxyz   fyz2    fz3   fxz2   fzx2    fx3    tot
    1  0.000  0.007  0.000  0.045  0.000  0.000  0.000  0.000  0.000  0.000  0.000  0.000  0.000  0.000  0.000  0.000  0.053
    2  0.000  0.000  0.000  0.000  0.000  0.000  0.000  0.000  0.000  0.000  0.000  0.000  0.000  0.000  0.000  0.000  0.000
    3  0.000  0.002  0.000  0.000  0.000  0.000  0.000  0.000  0.000  0.000  0.000  0.000  0.000  0.000  0.000  0.000  0.002
    4  0.000  0.000  0.036  0.033  0.000  0.000  0.000  0.000  0.000  0.000  0.000  0.000  0.000  0.000  0.000  0.000  0.070
    5  0.000  0.000  0.001  0.000  0.000  0.000  0.000  0.000  0.000  0.000  0.000  0.000  0.000  0.000  0.000  0.000  0.001
    6  0.000  0.030  0.006  0.038  0.000  0.000  0.000  0.000  0.000  0.000  0.000  0.000  0.000  0.000  0.000  0.000  0.075
    7  0.000  0.000  0.000  0.000  0.000  0.000  0.000  0.000  0.000  0.000  0.000  0.000  0.000  0.000  0.000  0.000  0.001
    8  0.000  0.000  0.000  0.000  0.000  0.000  0.000  0.000  0.000  0.000  0.000  0.000  0.000  0.000  0.000  0.000  0.000
    9  0.000  0.001  0.000  0.002  0.000  0.000  0.000  0.000  0.000  0.000  0.000  0.000  0.000  0.000  0.000  0.000  0.002
   10  0.000  0.000  0.001  0.000  0.000  0.000  0.000  0.000  0.000  0.000  0.000  0.000  0.000  0.000  0.000  0.000  0.002
   11  0.000  0.026  0.003  0.068  0.000  0.000  0.000  0.000  0.000  0.000  0.000  0.000  0.000  0.000  0.000  0.000  0.098
   12  0.000  0.001  0.005  0.000  0.000  0.000  0.000  0.000  0.000  0.000  0.000  0.000  0.000  0.000  0.000  0.000  0.006
   13  0.000  0.000  0.000  0.000  0.000  0.000  0.000  0.000  0.000  0.000  0.000  0.000  0.000  0.000  0.000  0.000  0.000
   14  0.000  0.000  0.000  0.000  0.000  0.000  0.000  0.000  0.000  0.000  0.000  0.000  0.000  0.000  0.000  0.000  0.000
   15  0.000  0.002  0.004  0.001  0.000  0.000  0.000  0.000  0.000  0.000  0.000  0.000  0.000  0.000  0.000  0.000  0.007
   16  0.000  0.000  0.000  0.022  0.000  0.000  0.000  0.000  0.000  0.000  0.000  0.000  0.000  0.000  0.000  0.000  0.023
   17  0.000  0.000  0.017  0.014  0.000  0.000  0.000  0.000  0.000  0.000  0.000  0.000  0.000  0.000  0.000  0.000  0.031
   18  0.000  0.001  0.000  0.000  0.000  0.000  0.000  0.000  0.000  0.000  0.000  0.000  0.000  0.000  0.000  0.000  0.001
   19  0.000  0.001  0.001  0.002  0.000  0.000  0.000  0.000  0.000  0.000  0.000  0.000  0.000  0.000  0.000  0.000  0.004
   20  0.000  0.000  0.002  0.006  0.000  0.000  0.000  0.000  0.000  0.000  0.000  0.000  0.000  0.000  0.000  0.000  0.009
   21  0.000  0.000  0.000  0.000  0.000  0.000  0.000  0.000  0.000  0.000  0.000  0.000  0.000  0.000  0.000  0.000  0.000
   22  0.000  0.000  0.000  0.000  0.000  0.000  0.000  0.000  0.000  0.000  0.000  0.000  0.000  0.000  0.000  0.000  0.000
   23  0.000  0.000  0.000  0.000  0.000  0.000  0.000  0.000  0.000  0.000  0.000  0.000  0.000  0.000  0.000  0.000  0.000
   24  0.000  0.000  0.000  0.000  0.000  0.000  0.000  0.000  0.000  0.000  0.000  0.000  0.000  0.000  0.000  0.000  0.000
   25  0.000  0.001  0.000  0.003  0.000  0.000  0.000  0.000  0.000  0.000  0.000  0.000  0.000  0.000  0.000  0.000  0.004
   26  0.000  0.001  0.000  0.000  0.000  0.000  0.000  0.000  0.000  0.000  0.000  0.000  0.000  0.000  0.000  0.000  0.001
   27  0.000  0.000  0.000  0.000  0.000  0.000  0.000  0.000  0.000  0.000  0.000  0.000  0.000  0.000  0.000  0.000  0.000
   28  0.000  0.000  0.000  0.000  0.000  0.000  0.000  0.000  0.000  0.000  0.000  0.000  0.000  0.000  0.000  0.000  0.000
   29  0.000  0.000  0.000  0.000  0.000  0.000  0.000  0.000  0.001  0.000  0.000  0.000  0.000  0.000  0.000  0.000  0.002
   30  0.000  0.000  0.000  0.000  0.000  0.000  0.000  0.000  0.000  0.000  0.000  0.000  0.000  0.000  0.000  0.000  0.001
   31  0.000  0.000  0.000  0.000  0.000  0.000  0.000  0.000  0.000  0.000  0.000  0.000  0.000  0.000  0.000  0.000  0.000
   32  0.000  0.000  0.000  0.000  0.000  0.000  0.001  0.000  0.000  0.000  0.000  0.000  0.000  0.000  0.000  0.000  0.002
   33  0.000  0.000  0.000  0.000  0.000  0.000  0.002  0.000  0.000  0.000  0.001  0.000  0.000  0.000  0.000  0.000  0.004
   34  0.000  0.000  0.000  0.000  0.000  0.004  0.001  0.000  0.003  0.000  0.000  0.000  0.000  0.000  0.000  0.000  0.008
   35  0.000  0.000  0.000  0.002  0.000  0.033  0.031  0.103  0.058  0.000  0.000  0.000  0.000  0.000  0.000  0.000  0.227
   36  0.000  0.000  0.000  0.000  0.001  0.028  0.044  0.097  0.012  0.000  0.000  0.000  0.000  0.000  0.000  0.000  0.182
tot    0.002  0.075  0.077  0.238  0.002  0.066  0.079  0.201  0.074  0.000  0.001  0.000  0.000  0.000  0.000  0.000  0.817
```

The filled states of r²SCAN, per eV and atom, summed from VASP's projections with a Gaussian of standard deviation 0.15 eV, and the two spectra in barns per eV and atom, are below. Rows with next to no filled states are left out.

| Binding energy (eV) | Cl s | Cl p | Cl d | Nb s | Nb p | Nb d | Nb f | Ag s | Ag d | At 1.5 keV | At 6 keV |
| --- | --- | --- | --- | --- | --- | --- | --- | --- | --- | --- | --- |
| -0.4 | 0.000 | 0.002 | 0.000 | 0.000 | 0.000 | 0.000 | 0.000 | 0.000 | 0.002 | 58.8 | 0.678 |
| -0.2 | 0.000 | 0.034 | 0.000 | 0.000 | 0.000 | 0.001 | 0.000 | 0.000 | 0.040 | 196 | 2.26 |
| 0.0 | 0.001 | 0.150 | 0.001 | 0.000 | 0.000 | 0.004 | 0.001 | 0.000 | 0.177 | 391 | 4.52 |
| 0.2 | 0.001 | 0.194 | 0.001 | 0.000 | 0.001 | 0.007 | 0.001 | 0.000 | 0.240 | 507 | 5.88 |
| 0.4 | 0.001 | 0.144 | 0.001 | 0.000 | 0.001 | 0.006 | 0.001 | 0.000 | 0.179 | 510 | 5.92 |
| 0.6 | 0.001 | 0.139 | 0.001 | 0.000 | 0.001 | 0.004 | 0.001 | 0.001 | 0.141 | 564 | 6.54 |
| 0.8 | 0.001 | 0.378 | 0.001 | 0.000 | 0.002 | 0.007 | 0.003 | 0.003 | 0.253 | 781 | 8.98 |
| 1.0 | 0.001 | 0.748 | 0.001 | 0.000 | 0.003 | 0.012 | 0.007 | 0.003 | 0.354 | 1020 | 11.7 |
| 1.2 | 0.001 | 0.874 | 0.001 | 0.000 | 0.004 | 0.014 | 0.009 | 0.003 | 0.324 | 1120 | 12.8 |
| 1.4 | 0.002 | 0.843 | 0.001 | 0.000 | 0.005 | 0.015 | 0.010 | 0.003 | 0.287 | 1090 | 12.4 |
| 1.6 | 0.002 | 0.787 | 0.001 | 0.000 | 0.007 | 0.018 | 0.011 | 0.003 | 0.263 | 1000 | 11.6 |
| 1.8 | 0.003 | 0.718 | 0.001 | 0.001 | 0.009 | 0.020 | 0.011 | 0.002 | 0.226 | 915 | 10.7 |
| 2.0 | 0.004 | 0.661 | 0.001 | 0.001 | 0.011 | 0.022 | 0.010 | 0.002 | 0.195 | 846 | 10 |
| 2.2 | 0.006 | 0.632 | 0.001 | 0.001 | 0.014 | 0.030 | 0.008 | 0.003 | 0.189 | 811 | 9.76 |
| 2.4 | 0.006 | 0.629 | 0.001 | 0.001 | 0.019 | 0.041 | 0.007 | 0.004 | 0.191 | 781 | 9.55 |
| 2.6 | 0.006 | 0.571 | 0.002 | 0.001 | 0.020 | 0.040 | 0.006 | 0.004 | 0.170 | 711 | 8.86 |
| 2.8 | 0.006 | 0.476 | 0.001 | 0.002 | 0.021 | 0.037 | 0.003 | 0.003 | 0.114 | 620 | 7.91 |
| 3.0 | 0.006 | 0.508 | 0.002 | 0.003 | 0.026 | 0.048 | 0.002 | 0.002 | 0.085 | 564 | 7.36 |
| 3.2 | 0.007 | 0.529 | 0.002 | 0.004 | 0.026 | 0.062 | 0.002 | 0.002 | 0.076 | 550 | 7.24 |
| 3.4 | 0.007 | 0.525 | 0.002 | 0.006 | 0.021 | 0.083 | 0.002 | 0.002 | 0.070 | 556 | 7.28 |
| 3.6 | 0.008 | 0.548 | 0.003 | 0.009 | 0.015 | 0.117 | 0.001 | 0.003 | 0.066 | 574 | 7.46 |
| 3.8 | 0.010 | 0.576 | 0.004 | 0.012 | 0.010 | 0.153 | 0.001 | 0.004 | 0.057 | 597 | 7.8 |
| 4.0 | 0.013 | 0.605 | 0.004 | 0.018 | 0.007 | 0.186 | 0.001 | 0.005 | 0.047 | 614 | 8.19 |
| 4.2 | 0.015 | 0.609 | 0.005 | 0.027 | 0.005 | 0.203 | 0.001 | 0.006 | 0.043 | 600 | 8.26 |
| 4.4 | 0.012 | 0.540 | 0.004 | 0.029 | 0.003 | 0.181 | 0.000 | 0.009 | 0.037 | 524 | 7.41 |
| 4.6 | 0.007 | 0.399 | 0.003 | 0.023 | 0.001 | 0.137 | 0.000 | 0.009 | 0.022 | 375 | 5.41 |
| 4.8 | 0.002 | 0.149 | 0.001 | 0.009 | 0.000 | 0.052 | 0.000 | 0.003 | 0.007 | 198 | 2.89 |
| 5.0 | 0.000 | 0.015 | 0.000 | 0.001 | 0.000 | 0.005 | 0.000 | 0.000 | 0.001 | 69.5 | 1.02 |
| 13.8 | 0.001 | 0.000 | 0.000 | 0.000 | 0.000 | 0.000 | 0.000 | 0.000 | 0.000 | 51.9 | 1.86 |
| 14.0 | 0.042 | 0.000 | 0.000 | 0.000 | 0.001 | 0.000 | 0.000 | 0.000 | 0.000 | 232 | 8.33 |
| 14.2 | 0.324 | 0.001 | 0.000 | 0.000 | 0.007 | 0.001 | 0.002 | 0.000 | 0.001 | 663 | 23.7 |
| 14.4 | 0.917 | 0.002 | 0.000 | 0.001 | 0.016 | 0.009 | 0.004 | 0.001 | 0.002 | 1270 | 45.3 |
| 14.6 | 1.387 | 0.003 | 0.000 | 0.002 | 0.019 | 0.028 | 0.004 | 0.001 | 0.003 | 1700 | 60.6 |
| 14.8 | 1.282 | 0.004 | 0.000 | 0.003 | 0.015 | 0.035 | 0.003 | 0.001 | 0.002 | 1670 | 59.6 |
| 15.0 | 0.828 | 0.003 | 0.000 | 0.007 | 0.009 | 0.020 | 0.002 | 0.001 | 0.001 | 1290 | 46.1 |
| 15.2 | 0.528 | 0.002 | 0.000 | 0.012 | 0.004 | 0.007 | 0.001 | 0.001 | 0.000 | 847 | 30.5 |
| 15.4 | 0.295 | 0.002 | 0.000 | 0.010 | 0.001 | 0.001 | 0.000 | 0.001 | 0.000 | 492 | 17.9 |
| 15.6 | 0.126 | 0.001 | 0.000 | 0.005 | 0.000 | 0.000 | 0.000 | 0.000 | 0.000 | 241 | 8.78 |
| 15.8 | 0.022 | 0.000 | 0.000 | 0.001 | 0.000 | 0.000 | 0.000 | 0.000 | 0.000 | 89.1 | 3.26 |
| 16.0 | 0.001 | 0.000 | 0.000 | 0.000 | 0.000 | 0.000 | 0.000 | 0.000 | 0.000 | 22.3 | 0.816 |
| 32.6 | 0.000 | 0.000 | 0.000 | 0.000 | 0.008 | 0.000 | 0.000 | 0.000 | 0.000 | 328 | 11.3 |
| 32.8 | 0.001 | 0.001 | 0.000 | 0.000 | 0.196 | 0.000 | 0.000 | 0.000 | 0.000 | 1190 | 40.8 |
| 33.0 | 0.004 | 0.003 | 0.001 | 0.000 | 1.138 | 0.000 | 0.000 | 0.000 | 0.000 | 2490 | 85.3 |
| 33.2 | 0.006 | 0.005 | 0.002 | 0.000 | 1.788 | 0.000 | 0.000 | 0.000 | 0.000 | 3000 | 103 |
| 33.4 | 0.002 | 0.002 | 0.001 | 0.000 | 0.753 | 0.000 | 0.000 | 0.000 | 0.000 | 2090 | 71.6 |
| 33.6 | 0.000 | 0.000 | 0.000 | 0.000 | 0.077 | 0.000 | 0.000 | 0.000 | 0.000 | 833 | 28.6 |
| 33.8 | 0.000 | 0.000 | 0.000 | 0.000 | 0.002 | 0.000 | 0.000 | 0.000 | 0.000 | 190 | 6.52 |

The peaks at 1.5 keV are below. A peak's place in LAK is the energy that has the same share of the electrons above it.

| Phase | Binding energy (eV) | In LAK (eV) | Height (b/eV per atom) | Made of |
| --- | --- | --- | --- | --- |
| S2 | 1.2 ± <0.1 | 1.2 | 1120 | Ag d 61%, Cl p 37% |
| S2 | 14.7 ± 0.3 | 15.0 | 1750 | Cl s 97% |
| S2 | 33.2 ± 0.4 | 33.6 | 3000 | Nb p 100% |

## NbCl5, a competing phase

In r²SCAN, on a 5×2×2 mesh, the highest filled level is at 0.6484 eV. The settings and the last cycles are below, and then, as a sample of VASP's projections, those of the highest filled band at the first k-point. The atoms are 30 Cl, 6 Nb, in that order.

```
ENCUT = 500
ISMEAR = 0
SIGMA = 0.03
METAGGA = R2SCAN
LORBIT = 1
RWIGS = 1.1 1.45

       N       E                     dE             d eps       ncg     rms          rms(c)
DAV:   8    -0.392077214587E+03    0.44393E-04   -0.12533E-03  3500   0.780E-02    0.585E-02
DAV:   9    -0.392077222962E+03   -0.83757E-05   -0.94740E-05  2348   0.353E-02
   1 F= -.39207722E+03 E0= -.39207722E+03  d E =-.289251E-33

band   144 # energy    0.64840123 # occ.  2.00000000
ion      s     py     pz     px    dxy    dyz    dz2    dxz  x2-y2  fy3x2   fxyz   fyz2    fz3   fxz2   fzx2    fx3    tot
    1  0.000  0.000  0.005  0.007  0.000  0.000  0.000  0.000  0.000  0.000  0.000  0.000  0.000  0.000  0.000  0.000  0.013
    2  0.000  0.000  0.005  0.007  0.000  0.000  0.000  0.000  0.000  0.000  0.000  0.000  0.000  0.000  0.000  0.000  0.013
    3  0.000  0.000  0.005  0.007  0.000  0.000  0.000  0.000  0.000  0.000  0.000  0.000  0.000  0.000  0.000  0.000  0.013
    4  0.000  0.000  0.005  0.007  0.000  0.000  0.000  0.000  0.000  0.000  0.000  0.000  0.000  0.000  0.000  0.000  0.013
    5  0.000  0.000  0.003  0.008  0.000  0.000  0.000  0.000  0.000  0.000  0.000  0.000  0.000  0.000  0.000  0.000  0.011
    6  0.000  0.000  0.003  0.008  0.000  0.000  0.000  0.000  0.000  0.000  0.000  0.000  0.000  0.000  0.000  0.000  0.011
    7  0.000  0.000  0.005  0.009  0.000  0.000  0.000  0.000  0.000  0.000  0.000  0.000  0.000  0.000  0.000  0.000  0.015
    8  0.000  0.000  0.005  0.009  0.000  0.000  0.000  0.000  0.000  0.000  0.000  0.000  0.000  0.000  0.000  0.000  0.015
    9  0.000  0.000  0.005  0.009  0.000  0.000  0.000  0.000  0.000  0.000  0.000  0.000  0.000  0.000  0.000  0.000  0.015
   10  0.000  0.000  0.005  0.009  0.000  0.000  0.000  0.000  0.000  0.000  0.000  0.000  0.000  0.000  0.000  0.000  0.015
   11  0.000  0.000  0.028  0.014  0.000  0.000  0.000  0.000  0.000  0.000  0.000  0.000  0.000  0.000  0.000  0.000  0.042
   12  0.000  0.000  0.028  0.014  0.000  0.000  0.000  0.000  0.000  0.000  0.000  0.000  0.000  0.000  0.000  0.000  0.042
   13  0.000  0.000  0.028  0.014  0.000  0.000  0.000  0.000  0.000  0.000  0.000  0.000  0.000  0.000  0.000  0.000  0.042
   14  0.000  0.000  0.028  0.014  0.000  0.000  0.000  0.000  0.000  0.000  0.000  0.000  0.000  0.000  0.000  0.000  0.042
   15  0.000  0.000  0.015  0.029  0.000  0.000  0.000  0.000  0.000  0.000  0.000  0.000  0.000  0.000  0.000  0.000  0.044
   16  0.000  0.000  0.015  0.029  0.000  0.000  0.000  0.000  0.000  0.000  0.000  0.000  0.000  0.000  0.000  0.000  0.044
   17  0.000  0.000  0.020  0.023  0.000  0.000  0.000  0.000  0.000  0.000  0.000  0.000  0.000  0.000  0.000  0.000  0.043
   18  0.000  0.000  0.020  0.023  0.000  0.000  0.000  0.000  0.000  0.000  0.000  0.000  0.000  0.000  0.000  0.000  0.043
   19  0.000  0.000  0.002  0.005  0.000  0.000  0.000  0.000  0.000  0.000  0.000  0.000  0.000  0.000  0.000  0.000  0.007
   20  0.000  0.000  0.002  0.005  0.000  0.000  0.000  0.000  0.000  0.000  0.000  0.000  0.000  0.000  0.000  0.000  0.007
   21  0.000  0.000  0.002  0.005  0.000  0.000  0.000  0.000  0.000  0.000  0.000  0.000  0.000  0.000  0.000  0.000  0.007
   22  0.000  0.000  0.002  0.005  0.000  0.000  0.000  0.000  0.000  0.000  0.000  0.000  0.000  0.000  0.000  0.000  0.007
   23  0.000  0.001  0.026  0.009  0.000  0.000  0.000  0.000  0.000  0.000  0.000  0.000  0.000  0.000  0.000  0.000  0.036
   24  0.000  0.001  0.026  0.009  0.000  0.000  0.000  0.000  0.000  0.000  0.000  0.000  0.000  0.000  0.000  0.000  0.036
   25  0.000  0.001  0.026  0.009  0.000  0.000  0.000  0.000  0.000  0.000  0.000  0.000  0.000  0.000  0.000  0.000  0.036
   26  0.000  0.001  0.026  0.009  0.000  0.000  0.000  0.000  0.000  0.000  0.000  0.000  0.000  0.000  0.000  0.000  0.036
   27  0.000  0.000  0.002  0.008  0.000  0.000  0.000  0.000  0.000  0.000  0.000  0.000  0.000  0.000  0.000  0.000  0.011
   28  0.000  0.000  0.002  0.008  0.000  0.000  0.000  0.000  0.000  0.000  0.000  0.000  0.000  0.000  0.000  0.000  0.011
   29  0.000  0.000  0.003  0.008  0.000  0.000  0.000  0.000  0.000  0.000  0.000  0.000  0.000  0.000  0.000  0.000  0.011
   30  0.000  0.000  0.003  0.008  0.000  0.000  0.000  0.000  0.000  0.000  0.000  0.000  0.000  0.000  0.000  0.000  0.011
   31  0.000  0.000  0.000  0.000  0.000  0.000  0.000  0.000  0.000  0.000  0.000  0.000  0.000  0.000  0.000  0.000  0.001
   32  0.000  0.000  0.000  0.000  0.000  0.000  0.000  0.000  0.000  0.000  0.000  0.000  0.000  0.000  0.000  0.000  0.001
   33  0.000  0.000  0.000  0.000  0.000  0.000  0.000  0.000  0.000  0.000  0.000  0.000  0.000  0.000  0.000  0.000  0.001
   34  0.000  0.000  0.000  0.000  0.000  0.000  0.000  0.000  0.000  0.000  0.000  0.000  0.000  0.000  0.000  0.000  0.001
   35  0.000  0.000  0.000  0.000  0.000  0.000  0.001  0.000  0.001  0.000  0.000  0.000  0.000  0.000  0.000  0.000  0.002
   36  0.000  0.000  0.000  0.000  0.000  0.000  0.001  0.000  0.001  0.000  0.000  0.000  0.000  0.000  0.000  0.000  0.002
tot    0.000  0.005  0.352  0.334  0.000  0.000  0.002  0.001  0.002  0.000  0.000  0.000  0.000  0.000  0.000  0.000  0.697
```

In LAK, on a 5×2×2 mesh, the highest filled level is at 0.6032 eV. The settings and the last cycles are below, and then, as a sample of VASP's projections, those of the highest filled band at the first k-point. The atoms are 30 Cl, 6 Nb, in that order.

```
ENCUT = 500
ISMEAR = 0
SIGMA = 0.03
METAGGA = LAK
LORBIT = 1
RWIGS = 1.1 1.45

       N       E                     dE             d eps       ncg     rms          rms(c)
DAV:   9     0.475757406567E+02    0.36453E-04   -0.16978E-04  2756   0.385E-02    0.249E-02
DAV:  10     0.475757468973E+02    0.62406E-05   -0.36142E-05  1884   0.226E-02
   1 F= 0.47575747E+02 E0= 0.47575747E+02  d E =-.365475E-24

band   144 # energy    0.60321462 # occ.  2.00000000
ion      s     py     pz     px    dxy    dyz    dz2    dxz  x2-y2  fy3x2   fxyz   fyz2    fz3   fxz2   fzx2    fx3    tot
    1  0.000  0.000  0.005  0.007  0.000  0.000  0.000  0.000  0.000  0.000  0.000  0.000  0.000  0.000  0.000  0.000  0.013
    2  0.000  0.000  0.005  0.007  0.000  0.000  0.000  0.000  0.000  0.000  0.000  0.000  0.000  0.000  0.000  0.000  0.013
    3  0.000  0.000  0.005  0.007  0.000  0.000  0.000  0.000  0.000  0.000  0.000  0.000  0.000  0.000  0.000  0.000  0.013
    4  0.000  0.000  0.005  0.007  0.000  0.000  0.000  0.000  0.000  0.000  0.000  0.000  0.000  0.000  0.000  0.000  0.013
    5  0.000  0.000  0.003  0.008  0.000  0.000  0.000  0.000  0.000  0.000  0.000  0.000  0.000  0.000  0.000  0.000  0.011
    6  0.000  0.000  0.003  0.008  0.000  0.000  0.000  0.000  0.000  0.000  0.000  0.000  0.000  0.000  0.000  0.000  0.011
    7  0.000  0.000  0.005  0.009  0.000  0.000  0.000  0.000  0.000  0.000  0.000  0.000  0.000  0.000  0.000  0.000  0.015
    8  0.000  0.000  0.005  0.009  0.000  0.000  0.000  0.000  0.000  0.000  0.000  0.000  0.000  0.000  0.000  0.000  0.015
    9  0.000  0.000  0.005  0.009  0.000  0.000  0.000  0.000  0.000  0.000  0.000  0.000  0.000  0.000  0.000  0.000  0.015
   10  0.000  0.000  0.005  0.009  0.000  0.000  0.000  0.000  0.000  0.000  0.000  0.000  0.000  0.000  0.000  0.000  0.015
   11  0.000  0.000  0.028  0.014  0.000  0.000  0.000  0.000  0.000  0.000  0.000  0.000  0.000  0.000  0.000  0.000  0.042
   12  0.000  0.000  0.028  0.014  0.000  0.000  0.000  0.000  0.000  0.000  0.000  0.000  0.000  0.000  0.000  0.000  0.042
   13  0.000  0.000  0.028  0.014  0.000  0.000  0.000  0.000  0.000  0.000  0.000  0.000  0.000  0.000  0.000  0.000  0.042
   14  0.000  0.000  0.028  0.014  0.000  0.000  0.000  0.000  0.000  0.000  0.000  0.000  0.000  0.000  0.000  0.000  0.042
   15  0.000  0.000  0.015  0.029  0.000  0.000  0.000  0.000  0.000  0.000  0.000  0.000  0.000  0.000  0.000  0.000  0.044
   16  0.000  0.000  0.015  0.029  0.000  0.000  0.000  0.000  0.000  0.000  0.000  0.000  0.000  0.000  0.000  0.000  0.044
   17  0.000  0.000  0.020  0.023  0.000  0.000  0.000  0.000  0.000  0.000  0.000  0.000  0.000  0.000  0.000  0.000  0.043
   18  0.000  0.000  0.020  0.023  0.000  0.000  0.000  0.000  0.000  0.000  0.000  0.000  0.000  0.000  0.000  0.000  0.043
   19  0.000  0.000  0.002  0.005  0.000  0.000  0.000  0.000  0.000  0.000  0.000  0.000  0.000  0.000  0.000  0.000  0.007
   20  0.000  0.000  0.002  0.005  0.000  0.000  0.000  0.000  0.000  0.000  0.000  0.000  0.000  0.000  0.000  0.000  0.007
   21  0.000  0.000  0.002  0.005  0.000  0.000  0.000  0.000  0.000  0.000  0.000  0.000  0.000  0.000  0.000  0.000  0.007
   22  0.000  0.000  0.002  0.005  0.000  0.000  0.000  0.000  0.000  0.000  0.000  0.000  0.000  0.000  0.000  0.000  0.007
   23  0.000  0.001  0.026  0.009  0.000  0.000  0.000  0.000  0.000  0.000  0.000  0.000  0.000  0.000  0.000  0.000  0.036
   24  0.000  0.001  0.026  0.009  0.000  0.000  0.000  0.000  0.000  0.000  0.000  0.000  0.000  0.000  0.000  0.000  0.036
   25  0.000  0.001  0.026  0.009  0.000  0.000  0.000  0.000  0.000  0.000  0.000  0.000  0.000  0.000  0.000  0.000  0.036
   26  0.000  0.001  0.026  0.009  0.000  0.000  0.000  0.000  0.000  0.000  0.000  0.000  0.000  0.000  0.000  0.000  0.036
   27  0.000  0.000  0.002  0.008  0.000  0.000  0.000  0.000  0.000  0.000  0.000  0.000  0.000  0.000  0.000  0.000  0.011
   28  0.000  0.000  0.002  0.008  0.000  0.000  0.000  0.000  0.000  0.000  0.000  0.000  0.000  0.000  0.000  0.000  0.011
   29  0.000  0.000  0.003  0.008  0.000  0.000  0.000  0.000  0.000  0.000  0.000  0.000  0.000  0.000  0.000  0.000  0.011
   30  0.000  0.000  0.003  0.008  0.000  0.000  0.000  0.000  0.000  0.000  0.000  0.000  0.000  0.000  0.000  0.000  0.011
   31  0.000  0.000  0.000  0.000  0.000  0.000  0.000  0.000  0.000  0.000  0.000  0.000  0.000  0.000  0.000  0.000  0.001
   32  0.000  0.000  0.000  0.000  0.000  0.000  0.000  0.000  0.000  0.000  0.000  0.000  0.000  0.000  0.000  0.000  0.001
   33  0.000  0.000  0.000  0.000  0.000  0.000  0.000  0.000  0.000  0.000  0.000  0.000  0.000  0.000  0.000  0.000  0.001
   34  0.000  0.000  0.000  0.000  0.000  0.000  0.000  0.000  0.000  0.000  0.000  0.000  0.000  0.000  0.000  0.000  0.001
   35  0.000  0.000  0.000  0.000  0.000  0.000  0.001  0.000  0.001  0.000  0.000  0.000  0.000  0.000  0.000  0.000  0.002
   36  0.000  0.000  0.000  0.000  0.000  0.000  0.001  0.000  0.001  0.000  0.000  0.000  0.000  0.000  0.000  0.000  0.002
tot    0.000  0.005  0.352  0.332  0.000  0.000  0.002  0.001  0.002  0.000  0.000  0.000  0.000  0.000  0.000  0.000  0.696
```

The filled states of r²SCAN, per eV and atom, summed from VASP's projections with a Gaussian of standard deviation 0.15 eV, and the two spectra in barns per eV and atom, are below. Rows with next to no filled states are left out.

| Binding energy (eV) | Cl s | Cl p | Cl d | Nb s | Nb p | Nb d | Nb f | At 1.5 keV | At 6 keV |
| --- | --- | --- | --- | --- | --- | --- | --- | --- | --- |
| -0.4 | 0.000 | 0.001 | 0.000 | 0.000 | 0.000 | 0.000 | 0.000 | 18 | 0.187 |
| -0.2 | 0.000 | 0.036 | 0.000 | 0.000 | 0.000 | 0.000 | 0.000 | 82.9 | 0.864 |
| 0.0 | 0.000 | 0.324 | 0.000 | 0.000 | 0.001 | 0.002 | 0.002 | 235 | 2.45 |
| 0.2 | 0.000 | 0.951 | 0.000 | 0.000 | 0.002 | 0.008 | 0.009 | 425 | 4.46 |
| 0.4 | 0.001 | 1.145 | 0.000 | 0.000 | 0.004 | 0.014 | 0.014 | 534 | 5.63 |
| 0.6 | 0.001 | 0.985 | 0.000 | 0.000 | 0.004 | 0.016 | 0.014 | 530 | 5.65 |
| 0.8 | 0.002 | 0.847 | 0.000 | 0.000 | 0.005 | 0.014 | 0.014 | 483 | 5.22 |
| 1.0 | 0.002 | 0.772 | 0.000 | 0.000 | 0.007 | 0.014 | 0.013 | 449 | 4.99 |
| 1.2 | 0.003 | 0.753 | 0.000 | 0.000 | 0.011 | 0.018 | 0.011 | 446 | 5.17 |
| 1.4 | 0.004 | 0.757 | 0.001 | 0.000 | 0.023 | 0.033 | 0.010 | 463 | 5.62 |
| 1.6 | 0.005 | 0.804 | 0.002 | 0.001 | 0.035 | 0.055 | 0.011 | 457 | 5.77 |
| 1.8 | 0.004 | 0.566 | 0.001 | 0.001 | 0.027 | 0.046 | 0.006 | 416 | 5.38 |
| 2.0 | 0.006 | 0.496 | 0.002 | 0.002 | 0.024 | 0.060 | 0.002 | 390 | 5.13 |
| 2.2 | 0.008 | 0.575 | 0.003 | 0.005 | 0.026 | 0.089 | 0.002 | 393 | 5.22 |
| 2.4 | 0.007 | 0.503 | 0.003 | 0.005 | 0.023 | 0.083 | 0.002 | 395 | 5.29 |
| 2.6 | 0.007 | 0.494 | 0.003 | 0.007 | 0.022 | 0.091 | 0.002 | 410 | 5.54 |
| 2.8 | 0.009 | 0.575 | 0.004 | 0.014 | 0.019 | 0.125 | 0.002 | 453 | 6.15 |
| 3.0 | 0.012 | 0.595 | 0.004 | 0.018 | 0.015 | 0.156 | 0.002 | 512 | 6.97 |
| 3.2 | 0.018 | 0.673 | 0.006 | 0.025 | 0.011 | 0.223 | 0.002 | 564 | 7.69 |
| 3.4 | 0.020 | 0.673 | 0.006 | 0.026 | 0.009 | 0.250 | 0.001 | 567 | 7.72 |
| 3.6 | 0.014 | 0.531 | 0.005 | 0.024 | 0.005 | 0.196 | 0.001 | 510 | 6.99 |
| 3.8 | 0.011 | 0.520 | 0.005 | 0.031 | 0.002 | 0.198 | 0.000 | 411 | 5.69 |
| 4.0 | 0.005 | 0.282 | 0.003 | 0.019 | 0.000 | 0.109 | 0.000 | 260 | 3.64 |
| 4.2 | 0.001 | 0.042 | 0.000 | 0.003 | 0.000 | 0.016 | 0.000 | 110 | 1.55 |
| 4.4 | 0.000 | 0.001 | 0.000 | 0.000 | 0.000 | 0.000 | 0.000 | 28.1 | 0.4 |
| 13.0 | 0.001 | 0.000 | 0.000 | 0.000 | 0.000 | 0.000 | 0.000 | 48.8 | 1.75 |
| 13.2 | 0.038 | 0.000 | 0.000 | 0.000 | 0.001 | 0.000 | 0.000 | 210 | 7.55 |
| 13.4 | 0.324 | 0.001 | 0.000 | 0.000 | 0.009 | 0.001 | 0.002 | 558 | 20 |
| 13.6 | 0.725 | 0.002 | 0.000 | 0.001 | 0.017 | 0.006 | 0.004 | 1010 | 36.3 |
| 13.8 | 0.979 | 0.003 | 0.000 | 0.003 | 0.012 | 0.028 | 0.003 | 1440 | 51.4 |
| 14.0 | 1.296 | 0.004 | 0.000 | 0.004 | 0.017 | 0.036 | 0.004 | 1700 | 60.7 |
| 14.2 | 1.287 | 0.004 | 0.000 | 0.005 | 0.020 | 0.035 | 0.004 | 1620 | 57.7 |
| 14.4 | 0.759 | 0.003 | 0.000 | 0.010 | 0.010 | 0.018 | 0.002 | 1200 | 43 |
| 14.6 | 0.409 | 0.003 | 0.000 | 0.013 | 0.002 | 0.003 | 0.001 | 742 | 26.8 |
| 14.8 | 0.277 | 0.002 | 0.000 | 0.011 | 0.000 | 0.001 | 0.000 | 411 | 15 |
| 15.0 | 0.070 | 0.001 | 0.000 | 0.003 | 0.000 | 0.000 | 0.000 | 185 | 6.75 |
| 15.2 | 0.004 | 0.000 | 0.000 | 0.000 | 0.000 | 0.000 | 0.000 | 55.8 | 2.05 |
| 32.0 | 0.000 | 0.000 | 0.000 | 0.000 | 0.041 | 0.000 | 0.000 | 879 | 30.1 |
| 32.2 | 0.002 | 0.002 | 0.001 | 0.000 | 0.731 | 0.000 | 0.000 | 2460 | 84.4 |
| 32.4 | 0.008 | 0.007 | 0.002 | 0.000 | 2.388 | 0.000 | 0.000 | 3760 | 129 |
| 32.6 | 0.005 | 0.004 | 0.001 | 0.000 | 1.432 | 0.000 | 0.000 | 3130 | 107 |
| 32.8 | 0.001 | 0.000 | 0.000 | 0.000 | 0.156 | 0.000 | 0.000 | 1420 | 48.7 |
| 33.0 | 0.000 | 0.000 | 0.000 | 0.000 | 0.003 | 0.000 | 0.000 | 351 | 12 |

The peaks at 1.5 keV are below. A peak's place in LAK is the energy that has the same share of the electrons above it.

| Phase | Binding energy (eV) | In LAK (eV) | Height (b/eV per atom) | Made of |
| --- | --- | --- | --- | --- |
| NbCl5 | 0.5 ± <0.1 | 0.5 | 543 | Cl p 97% |
| NbCl5 | 3.3 ± <0.1 | 3.3 | 574 | Cl p 58%, Nb d 31% |
| NbCl5 | 14.1 ± 0.2 | 14.3 | 1710 | Cl s 97% |
| NbCl5 | 32.4 ± 0.3 | 32.7 | 3760 | Nb p 100% |

## AgCl, a competing phase

In r²SCAN, on a 9×9×9 mesh, the highest filled level is at 3.5960 eV. The settings and the last cycles are below, and then, as a sample of VASP's projections, those of the highest filled band at the first k-point. The atoms are 1 Cl, 1 Ag, in that order.

```
ENCUT = 500
ISMEAR = 0
SIGMA = 0.03
METAGGA = R2SCAN
LORBIT = 1
RWIGS = 1.1 1.45

       N       E                     dE             d eps       ncg     rms          rms(c)
DAV:   6    -0.265583301598E+02   -0.40153E-05   -0.19047E-05  2656   0.416E-02    0.752E-03
DAV:   7    -0.265583320392E+02   -0.18794E-05   -0.40437E-07  1336   0.106E-02
   1 F= -.26558332E+02 E0= -.26558332E+02  d E =-.564394E-66

band    13 # energy    1.15291112 # occ.  2.00000000
ion      s     py     pz     px    dxy    dyz    dz2    dxz  x2-y2  fy3x2   fxyz   fyz2    fz3   fxz2   fzx2    fx3    tot
    1  0.000  0.000  0.000  0.000  0.000  0.000  0.008  0.000  0.002  0.000  0.000  0.000  0.000  0.000  0.000  0.000  0.010
    2  0.000  0.000  0.000  0.000  0.000  0.000  0.741  0.000  0.170  0.000  0.000  0.000  0.000  0.000  0.000  0.000  0.911
tot    0.000  0.000  0.000  0.000  0.000  0.000  0.749  0.000  0.172  0.000  0.000  0.000  0.000  0.000  0.000  0.000  0.921
```

In LAK, on a 9×9×9 mesh, the highest filled level is at 3.6910 eV. The settings and the last cycles are below, and then, as a sample of VASP's projections, those of the highest filled band at the first k-point. The atoms are 1 Cl, 1 Ag, in that order.

```
ENCUT = 500
ISMEAR = 0
SIGMA = 0.03
METAGGA = LAK
LORBIT = 1
RWIGS = 1.1 1.45

       N       E                     dE             d eps       ncg     rms          rms(c)
DAV:   8     0.282469548066E+02   -0.31963E-05   -0.14805E-06  1584   0.157E-02    0.146E-03
DAV:   9     0.282469567421E+02    0.19354E-05   -0.58439E-07  1136   0.899E-03
   1 F= 0.28246957E+02 E0= 0.28246957E+02  d E =-.217954E-18

band    13 # energy    1.32493980 # occ.  2.00000000
ion      s     py     pz     px    dxy    dyz    dz2    dxz  x2-y2  fy3x2   fxyz   fyz2    fz3   fxz2   fzx2    fx3    tot
    1  0.000  0.000  0.000  0.000  0.000  0.000  0.000  0.000  0.009  0.000  0.000  0.000  0.000  0.000  0.000  0.000  0.010
    2  0.000  0.000  0.000  0.000  0.000  0.000  0.028  0.000  0.885  0.000  0.000  0.000  0.000  0.000  0.000  0.000  0.914
tot    0.000  0.000  0.000  0.000  0.000  0.000  0.029  0.000  0.895  0.000  0.000  0.000  0.000  0.000  0.000  0.000  0.924
```

The filled states of r²SCAN, per eV and atom, summed from VASP's projections with a Gaussian of standard deviation 0.15 eV, and the two spectra in barns per eV and atom, are below. Rows with next to no filled states are left out.

| Binding energy (eV) | Cl s | Cl p | Cl d | Ag s | Ag p | Ag d | Ag f | At 1.5 keV | At 6 keV |
| --- | --- | --- | --- | --- | --- | --- | --- | --- | --- |
| -0.4 | 0.000 | 0.002 | 0.000 | 0.000 | 0.000 | 0.003 | 0.000 | 76.7 | 0.88 |
| -0.2 | 0.000 | 0.034 | 0.000 | 0.000 | 0.000 | 0.055 | 0.000 | 269 | 3.09 |
| 0.0 | 0.000 | 0.139 | 0.000 | 0.000 | 0.001 | 0.234 | 0.000 | 612 | 7.09 |
| 0.2 | 0.002 | 0.249 | 0.001 | 0.001 | 0.005 | 0.449 | 0.001 | 974 | 11.3 |
| 0.4 | 0.003 | 0.291 | 0.002 | 0.002 | 0.007 | 0.542 | 0.001 | 1170 | 13.7 |
| 0.6 | 0.003 | 0.203 | 0.002 | 0.005 | 0.007 | 0.426 | 0.001 | 1250 | 14.9 |
| 0.8 | 0.007 | 0.239 | 0.003 | 0.008 | 0.012 | 0.602 | 0.002 | 1400 | 16.8 |
| 1.0 | 0.009 | 0.264 | 0.004 | 0.012 | 0.013 | 0.690 | 0.002 | 1540 | 18.6 |
| 1.2 | 0.007 | 0.183 | 0.004 | 0.013 | 0.010 | 0.585 | 0.002 | 1720 | 20.9 |
| 1.4 | 0.013 | 0.188 | 0.004 | 0.013 | 0.012 | 0.830 | 0.002 | 2350 | 28.3 |
| 1.6 | 0.013 | 0.231 | 0.004 | 0.020 | 0.012 | 1.333 | 0.003 | 3800 | 45.3 |
| 1.8 | 0.011 | 0.306 | 0.004 | 0.033 | 0.012 | 2.786 | 0.004 | 5860 | 69.2 |
| 2.0 | 0.008 | 0.206 | 0.005 | 0.022 | 0.007 | 3.860 | 0.003 | 7330 | 85.9 |
| 2.2 | 0.005 | 0.083 | 0.007 | 0.006 | 0.003 | 3.868 | 0.002 | 6970 | 81.2 |
| 2.4 | 0.002 | 0.058 | 0.007 | 0.002 | 0.002 | 2.196 | 0.001 | 4860 | 56.5 |
| 2.6 | 0.001 | 0.034 | 0.003 | 0.001 | 0.001 | 0.756 | 0.001 | 2460 | 28.6 |
| 2.8 | 0.000 | 0.024 | 0.001 | 0.000 | 0.001 | 0.182 | 0.000 | 964 | 11.2 |
| 3.0 | 0.000 | 0.066 | 0.000 | 0.000 | 0.003 | 0.077 | 0.001 | 431 | 5.07 |
| 3.2 | 0.000 | 0.165 | 0.001 | 0.001 | 0.008 | 0.120 | 0.002 | 432 | 5.16 |
| 3.4 | 0.001 | 0.291 | 0.001 | 0.002 | 0.015 | 0.209 | 0.004 | 648 | 7.8 |
| 3.6 | 0.001 | 0.425 | 0.002 | 0.004 | 0.022 | 0.310 | 0.004 | 958 | 11.5 |
| 3.8 | 0.001 | 0.550 | 0.002 | 0.007 | 0.026 | 0.440 | 0.004 | 1360 | 16.3 |
| 4.0 | 0.002 | 0.772 | 0.002 | 0.010 | 0.035 | 0.649 | 0.004 | 1790 | 21.5 |
| 4.2 | 0.002 | 1.020 | 0.002 | 0.015 | 0.043 | 0.889 | 0.004 | 1920 | 23.3 |
| 4.4 | 0.002 | 0.689 | 0.001 | 0.019 | 0.033 | 0.527 | 0.002 | 1550 | 19.4 |
| 4.6 | 0.002 | 0.465 | 0.000 | 0.043 | 0.027 | 0.200 | 0.001 | 1040 | 14.1 |
| 4.8 | 0.003 | 0.503 | 0.000 | 0.072 | 0.022 | 0.192 | 0.001 | 730 | 11.1 |
| 5.0 | 0.002 | 0.384 | 0.000 | 0.071 | 0.011 | 0.142 | 0.001 | 527 | 8.6 |
| 5.2 | 0.001 | 0.190 | 0.000 | 0.043 | 0.003 | 0.063 | 0.000 | 315 | 5.38 |
| 5.4 | 0.000 | 0.064 | 0.000 | 0.016 | 0.001 | 0.020 | 0.000 | 142 | 2.52 |
| 5.6 | 0.000 | 0.011 | 0.000 | 0.003 | 0.000 | 0.003 | 0.000 | 46.6 | 0.855 |
| 15.0 | 0.035 | 0.000 | 0.000 | 0.000 | 0.000 | 0.001 | 0.000 | 360 | 12.8 |
| 15.2 | 0.535 | 0.000 | 0.000 | 0.001 | 0.004 | 0.007 | 0.001 | 991 | 35.4 |
| 15.4 | 1.591 | 0.000 | 0.000 | 0.006 | 0.014 | 0.018 | 0.003 | 1540 | 55 |
| 15.6 | 1.132 | 0.000 | 0.000 | 0.010 | 0.010 | 0.009 | 0.002 | 1390 | 49.7 |
| 15.8 | 0.327 | 0.000 | 0.000 | 0.006 | 0.002 | 0.001 | 0.000 | 753 | 27.1 |
| 16.0 | 0.053 | 0.000 | 0.000 | 0.001 | 0.000 | 0.000 | 0.000 | 259 | 9.35 |
| 16.2 | 0.003 | 0.000 | 0.000 | 0.000 | 0.000 | 0.000 | 0.000 | 58.5 | 2.12 |

The peaks at 1.5 keV are below. A peak's place in LAK is the energy that has the same share of the electrons above it.

| Phase | Binding energy (eV) | In LAK (eV) | Height (b/eV per atom) | Made of |
| --- | --- | --- | --- | --- |
| AgCl | 2.1 ± <0.1 | 2.1 | 7420 | Ag d 99% |
| AgCl | 4.2 ± 0.1 | 4.1 | 1920 | Ag d 75%, Cl p 22% |
| AgCl | 15.5 ± 0.2 | 15.7 | 1560 | Cl s 98% |

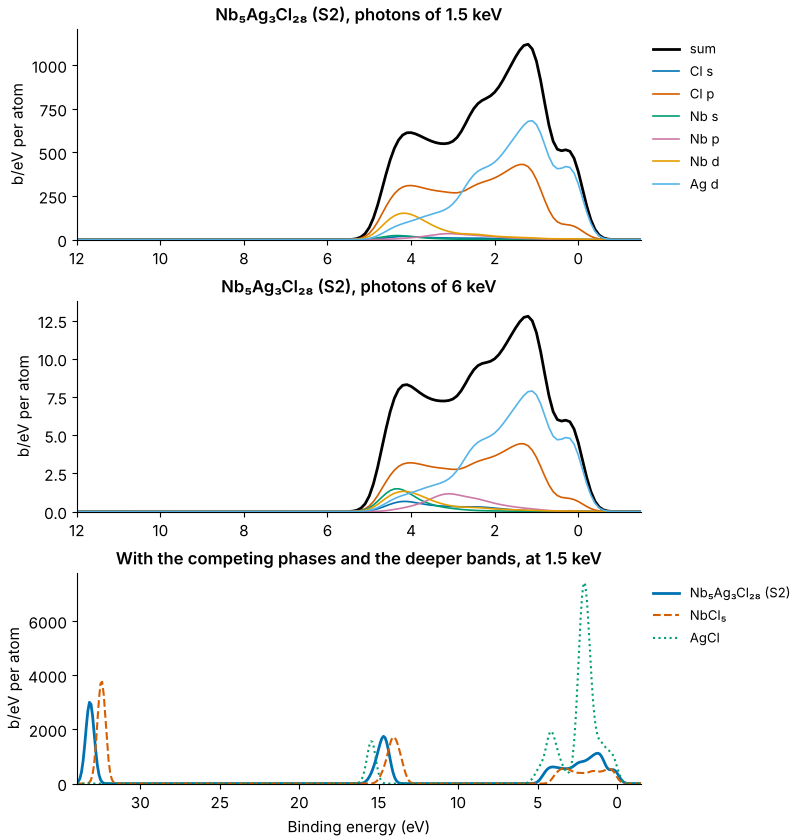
The valence photoemission of Nb5Ag3Cl28 (S2) in r²SCAN without spin–orbit coupling, by orbital at two photon energies, and beside its competing phases. Each crystal's energies are counted from its own valence top, or Fermi level if it has no gap, and lines are drawn 0.6 eV wide. The first two panels are scaled to the upper band, so a deeper peak may run off them.

## Wall times

Each is the whole time from the start to the converged result. Like runs can differ several times over from one machine to another.

```
VASP, r²SCAN, valence states, Nb5Ag3Cl28 (S2), 36 atoms, 500 eV, 5×3×2 k-points: 15.4 min on 16 virtual CPU cores (Intel(R) Xeon(R) Processor @ 2.80GHz)
VASP, LAK, valence states, Nb5Ag3Cl28 (S2), 36 atoms, 500 eV, 5×3×2 k-points: 14.3 min on 16 virtual CPU cores (AMD EPYC)
VASP, r²SCAN, valence states, NbCl5, 36 atoms, 500 eV, 5×2×2 k-points: 6.5 min on 16 virtual CPU cores (Intel(R) Xeon(R) Processor)
VASP, LAK, valence states, NbCl5, 36 atoms, 500 eV, 5×2×2 k-points: 6.7 min on 16 virtual CPU cores (AMD EPYC)
VASP, r²SCAN, valence states, AgCl, 2 atoms, 500 eV, 9×9×9 k-points: 0.40 min on 16 virtual CPU cores (Intel(R) Xeon(R) Processor @ 2.80GHz)
VASP, LAK, valence states, AgCl, 2 atoms, 500 eV, 9×9×9 k-points: 0.50 min on 16 virtual CPU cores (Intel(R) Xeon(R) Processor @ 2.80GHz)
```
